# Infrared spectrum and reflectivity: Ca2GaBr3O10, polymorph S15

The nominal charges in Ca2GaBr3O10 are Ca +2, Ga +1, Br +5 and O -2.

## The lines

A vibration absorbs infrared light if it moves charge. Its dipole p is the sum over the atoms of the Born charge times the mass-weighted eigenvector over the root of the mass. The modes are from r²SCAN+rVV10 and the Born charges from HSE06, both in our DFT code. A line's strength, averaged over directions, is 974.88 |p|² in km/mol of cells, with p in e/√amu. For the strongest, at 620 cm⁻¹ (A), that is 974.88 × 0.63854 = 622.5 km/mol, or 311.3 for each of the cell's 2 formula units.

The log of the vibrations tells of the spins. In the relaxation for the vibrations an atom moved by 0.73 Å, so this structure differs from the one that VASP relaxed.

| cm⁻¹ | µm | Symmetry | Strength (km/mol per formula unit) | Share of all (%) | Share along x, y, z (%) | Kinetic energy and motion |
| --- | --- | --- | --- | --- | --- | --- |
| 22.1 | 453.1 | A | 0.0625 | 0.0 | 53 39 7 | O 94%; shifts O₂ groups |
| 24.0 | 416.1 | A | 0.0109 | 0.0 | 38 26 36 | O 94%; shifts O₂ groups |
| 27.8 | 359.5 | A | 0.0900 | 0.0 | 16 84 0 | O 94%; shifts O₂ groups |
| 30.0 | 332.9 | A | 0.0457 | 0.0 | 75 21 4 | O 92%; shifts O₂ groups |
| 33.9 | 294.9 | A | 0.0523 | 0.0 | 0 95 5 | O 91%; shifts O₂ groups |
| 34.7 | 288.5 | A | 0.0942 | 0.0 | 99 1 0 | O 89%; shifts O₂ groups |
| 36.2 | 276.4 | A | 0.466 | 0.0 | 62 26 12 | O 89%; shifts O₂ groups |
| 40.4 | 247.4 | A | 0.638 | 0.0 | 53 7 39 | O 85%; shifts O₂ groups |
| 41.1 | 243.2 | A | 0.152 | 0.0 | 53 39 8 | O 73%, Br 26%; shifts O₂ groups |
| 45.1 | 221.8 | A | 2.11 | 0.1 | 23 76 1 | O 58%, Br 37% |
| 47.4 | 210.9 | A | 2.35 | 0.1 | 29 71 0 | O 67%, Br 30% |
| 49.3 | 202.6 | A | 3.41 | 0.1 | 28 72 0 | Br 49%, O 47% |
| 51.4 | 194.6 | A | 2.13 | 0.1 | 15 77 8 | O 73%, Br 20%; shifts O₂ groups |
| 55.1 | 181.5 | A | 2.93 | 0.1 | 57 38 5 | O 78%, Br 18%; shifts O₂ groups |
| 56.6 | 176.8 | A | 0.538 | 0.0 | 56 34 10 | O 94%; shifts O₂ groups |
| 57.5 | 173.9 | A | 0.189 | 0.0 | 67 9 24 | O 88% |
| 61.5 | 162.7 | A | 3.75 | 0.1 | 100 0 0 | O 48%, Br 48% |
| 64.2 | 155.7 | A | 2.20 | 0.1 | 15 85 0 | Br 50%, O 48% |
| 64.4 | 155.2 | A | 2.95 | 0.1 | 85 10 5 | O 79%, Br 19%; shifts O₂ groups |
| 66.6 | 150.1 | A | 0.754 | 0.0 | 55 23 22 | O 84%, Br 15% |
| 68.3 | 146.3 | A | 2.39 | 0.1 | 50 49 1 | O 75%, Br 24% |
| 70.2 | 142.5 | A | 0.409 | 0.0 | 0 83 17 | O 93% |
| 70.4 | 142.1 | A | 3.65 | 0.1 | 93 5 2 | O 85% |
| 72.1 | 138.8 | A | 1.56 | 0.1 | 89 11 0 | O 51%, Br 42% |
| 73.8 | 135.5 | A | 4.82 | 0.2 | 99 1 1 | O 65%, Br 28% |
| 75.7 | 132.1 | A | 0.280 | 0.0 | 94 6 1 | O 57%, Br 38% |
| 77.1 | 129.7 | A | 1.23 | 0.0 | 89 8 3 | O 80%, Br 18% |
| 78.5 | 127.4 | A | 3.35 | 0.1 | 90 4 7 | O 75%, Br 21% |
| 81.6 | 122.6 | A | 0.854 | 0.0 | 73 26 1 | O 89%; turns O₂ groups |
| 82.1 | 121.8 | A | 0.204 | 0.0 | 44 46 11 | O 85% |
| 84.6 | 118.3 | A | 5.69 | 0.2 | 93 3 4 | O 53%, Br 37% |
| 86.9 | 115.0 | A | 5.18 | 0.2 | 87 1 13 | O 77%, Br 16% |
| 89.2 | 112.1 | A | 0.164 | 0.0 | 60 27 13 | O 86% |
| 90.4 | 110.6 | A | 0.831 | 0.0 | 94 5 0 | O 93% |
| 91.0 | 109.9 | A | 0.688 | 0.0 | 90 0 10 | O 85% |
| 92.6 | 108.0 | A | 0.544 | 0.0 | 31 67 2 | O 44%, Br 29%, Ga 19% |
| 95.7 | 104.4 | A | 1.10 | 0.0 | 34 62 4 | O 57%, Br 40% |
| 96.9 | 103.2 | A | 0.127 | 0.0 | 98 1 1 | O 77%, Br 17% |
| 97.9 | 102.1 | A | 0.204 | 0.0 | 1 48 51 | O 67%, Br 25% |
| 99.5 | 100.5 | A | 2.25 | 0.1 | 7 88 5 | O 48%, Br 44% |
| 101.5 | 98.5 | A | 1.50 | 0.1 | 44 50 6 | Br 60%, O 30% |
| 102.3 | 97.8 | A | 1.07 | 0.0 | 2 93 5 | Br 56%, O 41% |
| 103.7 | 96.4 | A | 1.75 | 0.1 | 12 76 12 | Br 58%, O 36% |
| 104.3 | 95.9 | A | 2.17 | 0.1 | 37 56 7 | O 58%, Br 28% |
| 105.8 | 94.5 | A | 4.98 | 0.2 | 74 25 0 | Br 42%, O 41% |
| 108.7 | 92.0 | A | 0.232 | 0.0 | 25 73 3 | O 90% |
| 110.4 | 90.6 | A | 0.362 | 0.0 | 1 97 3 | O 88% |
| 112.6 | 88.8 | A | 2.22 | 0.1 | 13 72 15 | O 53%, Br 34% |
| 113.8 | 87.8 | A | 0.695 | 0.0 | 12 81 7 | Br 52%, O 38% |
| 115.5 | 86.6 | A | 12.5 | 0.5 | 0 99 0 | O 52%, Br 32% |
| 116.3 | 86.0 | A | 0.136 | 0.0 | 12 88 0 | O 95%; turns O₂ groups |
| 117.6 | 85.0 | A | 13.1 | 0.5 | 0 99 1 | O 46%, Br 37% |
| 119.4 | 83.8 | A | 1.59 | 0.1 | 33 67 0 | O 73%, Br 25% |
| 120.3 | 83.1 | A | 1.97 | 0.1 | 59 41 0 | Br 61%, O 33% |
| 122.6 | 81.6 | A | 1.89 | 0.1 | 3 97 0 | Br 77%, O 16% |
| 125.2 | 79.9 | A | 0.341 | 0.0 | 98 2 0 | O 85%; turns O₂ groups |
| 134.7 | 74.3 | A | 2.04 | 0.1 | 0 93 7 | O 93%; shifts O₂ groups |
| 137.1 | 73.0 | A | 44.7 | 1.7 | 0 100 0 | Ca 66%, Br 25% |
| 148.4 | 67.4 | A | 11.1 | 0.4 | 97 2 1 | Ca 63%, Br 17% |
| 159.4 | 62.7 | A | 33.9 | 1.3 | 83 0 17 | Ca 62%, Br 19% |
| 166.8 | 59.9 | A | 0.367 | 0.0 | 9 88 2 | Ca 64%, Ga 20% |
| 180.1 | 55.5 | A | 6.18 | 0.2 | 23 1 77 | Ca 82% |
| 183.8 | 54.4 | A | 32.0 | 1.2 | 18 80 2 | Ca 82% |
| 186.2 | 53.7 | A | 68.3 | 2.6 | 90 2 8 | Ca 52%, Ga 27%, O 18% |
| 201.4 | 49.7 | A | 12.3 | 0.5 | 74 0 26 | Ca 76% |
| 213.8 | 46.8 | A | 57.5 | 2.2 | 3 97 1 | Ca 72% |
| 218.0 | 45.9 | A | 86.4 | 3.3 | 85 2 14 | Ca 53%, Br 40% |
| 230.6 | 43.4 | A | 49.6 | 1.9 | 63 0 37 | Ca 53%, Br 32% |
| 231.8 | 43.1 | A | 91.9 | 3.5 | 0 100 0 | Ca 70%, Ga 22% |
| 255.0 | 39.2 | A | 42.2 | 1.6 | 65 2 34 | O 69%, Ca 17% |
| 257.7 | 38.8 | A | 49.5 | 1.9 | 1 99 0 | O 42%, Ga 29%, Ca 19% |
| 272.2 | 36.7 | A | 6.84 | 0.3 | 0 100 0 | Ga 48%, Ca 20%, Br 18% |
| 285.5 | 35.0 | A | 23.6 | 0.9 | 97 1 2 | Ca 63%, Ga 26% |
| 294.2 | 34.0 | A | 42.8 | 1.6 | 0 100 0 | O 62%, Ca 23% |
| 304.7 | 32.8 | A | 2.74 | 0.1 | 94 0 6 | Ca 39%, Ga 36% |
| 343.7 | 29.1 | A | 2.42 | 0.1 | 44 56 1 | O 74%, Ga 21% |
| 350.7 | 28.5 | A | 226 | 8.7 | 98 0 2 | O 79% |
| 403.8 | 24.8 | A | 260 | 10.0 | 0 100 0 | O 86% |
| 436.6 | 22.9 | A | 143 | 5.5 | 99 0 1 | O 87% |
| 462.2 | 21.6 | A | 69.6 | 2.7 | 0 100 0 | O 88% |
| 499.8 | 20.0 | A | 303 | 11.6 | 1 0 99 | O 81% |
| 619.7 | 16.1 | A | 311 | 11.9 | 0 100 0 | O 86%; stretches Ga–O |
| 631.9 | 15.8 | A | 262 | 10.0 | 86 0 14 | O 92%; stretches Ga–O |
| 680.6 | 14.7 | A | 186 | 7.1 | 84 0 16 | O 87%; stretches Ga–O |
| 748.4 | 13.4 | A | 70.3 | 2.7 | 0 100 0 | O 96%; stretches Ga–O |
| 1602.1 | 6.2 | A | 1.57 | 0.1 | 65 34 2 | O 100%; stretches O–O |
| 1605.5 | 6.2 | A | 0.322 | 0.0 | 8 30 61 | O 100%; stretches O–O |
| 1606.3 | 6.2 | A | 0.157 | 0.0 | 1 99 0 | O 100%; stretches O–O |
| 1607.0 | 6.2 | A | 0.235 | 0.0 | 15 81 4 | O 100%; stretches O–O |
| 1608.4 | 6.2 | A | 0.113 | 0.0 | 24 26 50 | O 100%; stretches O–O |
| 1609.1 | 6.2 | A | 0.0612 | 0.0 | 23 15 62 | O 100%; stretches O–O |
| 1610.5 | 6.2 | A | 0.0404 | 0.0 | 1 93 6 | O 100%; stretches O–O |
| 1610.7 | 6.2 | A | 0.0854 | 0.0 | 48 0 51 | O 100%; stretches O–O |

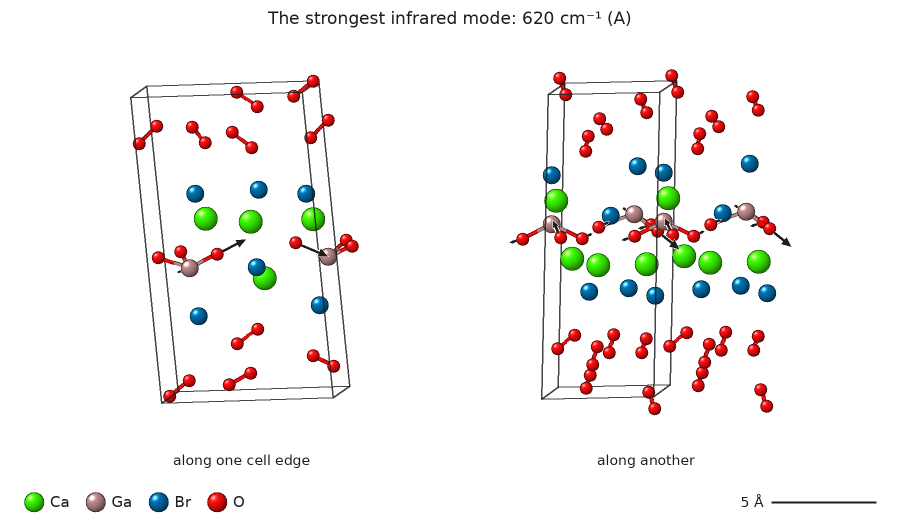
The strongest infrared mode of polymorph S15 of Ca2GaBr3O10, at 620 cm⁻¹ (A). Its kinetic energy and motion: O 86%; stretches Ga–O. The arrows give the atoms' displacements, much enlarged and seen along two edges of the cell. Those under 15% of the largest are left out.

## The spectrum

A line's oscillator tensor is S(αβ) = 4π(e²/4πε₀) p(α) p(β)/V, with e²/4πε₀ = 14.400 eV Å and V = 642.24 Å³, times 521.47² to put it in cm⁻². With ε∞, from the permittivity's run, in the last row:

| cm⁻¹ | S xx | yy | zz | yz | xz | xy |
| --- | --- | --- | --- | --- | --- | --- |
| 22.1 | 5 | 4 | 1 | -2 | -2 | 4 |
| 24.0 | 1 | 0 | 1 | 1 | 1 | 1 |
| 27.8 | 2 | 12 | 0 | -1 | 0 | 5 |
| 30.0 | 5 | 2 | 0 | 1 | 1 | 3 |
| 33.9 | 0 | 8 | 0 | -2 | 0 | 0 |
| 34.7 | 15 | 0 | 0 | 0 | -1 | 1 |
| 36.2 | 45 | 19 | 9 | 13 | 20 | 29 |
| 40.4 | 54 | 7 | 40 | -17 | -46 | 20 |
| 41.1 | 13 | 9 | 2 | -4 | 5 | -11 |
| 45.1 | 78 | 252 | 2 | 21 | -12 | -140 |
| 47.4 | 109 | 260 | 0 | -4 | 2 | -168 |
| 49.3 | 150 | 386 | 0 | -13 | -8 | 240 |
| 51.4 | 51 | 256 | 27 | 83 | -37 | -114 |
| 55.1 | 263 | 177 | 21 | -61 | -75 | 216 |
| 56.6 | 48 | 28 | 8 | -15 | -20 | 37 |
| 57.5 | 20 | 3 | 7 | -4 | 12 | -7 |
| 61.5 | 588 | 0 | 1 | 0 | -23 | -5 |
| 64.2 | 52 | 294 | 0 | 5 | 2 | 123 |
| 64.4 | 395 | 47 | 22 | -32 | 93 | -137 |
| 66.6 | 65 | 27 | 26 | 27 | 41 | 42 |
| 68.3 | 190 | 183 | 3 | 23 | -23 | -186 |
| 70.2 | 0 | 53 | 11 | -24 | -1 | 1 |
| 70.4 | 534 | 30 | 10 | 17 | -72 | -127 |
| 72.1 | 218 | 26 | 1 | 5 | 15 | 75 |
| 73.8 | 747 | 4 | 7 | -5 | 71 | -55 |
| 75.7 | 41 | 2 | 0 | -1 | -3 | 10 |
| 77.1 | 172 | 16 | 6 | -9 | -31 | 52 |
| 78.5 | 473 | 19 | 34 | 25 | 128 | 94 |
| 81.6 | 97 | 35 | 2 | 8 | 14 | 58 |
| 82.1 | 14 | 15 | 4 | 7 | -7 | -14 |
| 84.6 | 835 | 24 | 35 | 29 | -172 | -142 |
| 86.9 | 706 | 4 | 104 | -21 | -270 | 55 |
| 89.2 | 15 | 7 | 3 | 5 | 7 | 10 |
| 90.4 | 123 | 7 | 1 | -2 | 9 | -29 |
| 91.0 | 98 | 0 | 10 | 0 | -32 | -1 |
| 92.6 | 27 | 57 | 1 | -9 | -6 | 39 |
| 95.7 | 59 | 107 | 7 | -27 | -20 | 80 |
| 96.9 | 20 | 0 | 0 | 0 | 1 | -2 |
| 97.9 | 0 | 15 | 16 | -16 | -2 | 2 |
| 99.5 | 26 | 312 | 16 | 71 | -20 | -89 |
| 101.5 | 104 | 117 | 14 | -41 | 38 | -110 |
| 102.3 | 3 | 158 | 9 | -37 | -5 | 20 |
| 103.7 | 34 | 209 | 32 | 82 | 33 | 84 |
| 104.3 | 126 | 191 | 24 | -67 | -54 | 155 |
| 105.8 | 583 | 199 | 1 | 14 | -24 | -340 |
| 108.7 | 9 | 27 | 1 | -5 | 3 | -15 |
| 110.4 | 0 | 55 | 1 | -9 | -1 | 5 |
| 112.6 | 47 | 250 | 52 | 114 | 49 | 108 |
| 113.8 | 13 | 89 | 8 | -26 | 10 | -34 |
| 115.5 | 4 | 1944 | 9 | 133 | 6 | 87 |
| 116.3 | 3 | 19 | 0 | -1 | 0 | -7 |
| 117.6 | 2 | 2036 | 26 | -232 | -7 | 64 |
| 119.4 | 83 | 167 | 0 | 3 | 2 | 117 |
| 120.3 | 182 | 127 | 0 | -3 | 4 | -152 |
| 122.6 | 8 | 288 | 0 | -9 | -1 | 47 |
| 125.2 | 53 | 1 | 0 | 0 | 0 | -7 |
| 134.7 | 0 | 298 | 21 | 80 | -3 | -11 |
| 137.1 | 14 | 7008 | 1 | -67 | 3 | -313 |
| 148.4 | 1689 | 43 | 13 | -24 | -149 | 269 |
| 159.4 | 4442 | 0 | 882 | 12 | -1980 | -27 |
| 166.8 | 5 | 51 | 1 | 8 | -3 | -17 |
| 180.1 | 221 | 5 | 745 | -60 | 406 | -33 |
| 183.8 | 904 | 4035 | 86 | 589 | 279 | 1910 |
| 186.2 | 9639 | 239 | 860 | -453 | 2879 | -1517 |
| 201.4 | 1422 | 1 | 508 | 21 | 850 | 35 |
| 213.8 | 229 | 8749 | 65 | 756 | -122 | -1415 |
| 218.0 | 11521 | 207 | 1856 | -620 | -4624 | 1544 |
| 230.6 | 4871 | 16 | 2902 | -218 | 3760 | -283 |
| 231.8 | 1 | 14452 | 0 | -23 | 0 | -92 |
| 255.0 | 4298 | 108 | 2233 | 490 | 3098 | 680 |
| 257.7 | 50 | 7690 | 32 | -499 | 40 | -623 |
| 272.2 | 4 | 1072 | 0 | 6 | 0 | -63 |
| 285.5 | 3608 | 20 | 77 | 40 | -528 | -272 |
| 294.2 | 6 | 6723 | 0 | -16 | 0 | 205 |
| 304.7 | 403 | 1 | 26 | 4 | -103 | -16 |
| 343.7 | 167 | 212 | 3 | 24 | -21 | -188 |
| 350.7 | 34765 | 0 | 692 | -11 | -4904 | 75 |
| 403.8 | 8 | 40901 | 0 | -106 | 1 | -577 |
| 436.6 | 22341 | 27 | 128 | 59 | 1693 | 777 |
| 462.2 | 3 | 10920 | 10 | 334 | 6 | 193 |
| 499.8 | 380 | 0 | 47319 | 18 | 4240 | 2 |
| 619.7 | 15 | 48908 | 1 | 205 | -4 | -855 |
| 631.9 | 35466 | 30 | 5697 | -412 | -14215 | 1027 |
| 680.6 | 24560 | 1 | 4713 | -54 | 10758 | -123 |
| 748.4 | 5 | 11044 | 2 | 149 | -3 | -233 |
| 1602.1 | 159 | 83 | 4 | 19 | -26 | -115 |
| 1605.5 | 4 | 15 | 31 | -22 | -12 | 8 |
| 1606.3 | 0 | 24 | 0 | -1 | 0 | -3 |
| 1607.0 | 6 | 30 | 1 | 6 | -3 | -13 |
| 1608.4 | 4 | 5 | 9 | 6 | 6 | 4 |
| 1609.1 | 2 | 1 | 6 | 3 | -4 | -2 |
| 1610.5 | 0 | 6 | 0 | 1 | 0 | 1 |
| 1610.7 | 7 | 0 | 7 | 1 | -7 | -1 |
| ε∞ | 2.454 | 2.555 | 2.292 | 0.005 | -0.013 | -0.012 |

Each line is a damped oscillator, which adds S/(ω₀² − ω² − iγω) to ε∞. A harmonic calculation gives no γ, so for drawing and tabulating the curves it is set to 3 cm⁻¹ plus 2% of ω₀, which is a setting and not a result. The peaks' heights rest on that, and their areas don't. With the complex index N = √ε, the reflectivity at normal incidence is |(N − 1)/(N + 1)|² and the absorption coefficient is 4πω Im N, with ω in cm⁻¹. Where a line is strong enough for its longitudinal frequency to lie well above it compared with the damping, the real part of the permittivity along its polarisation is negative over much of the range between the two, so light of that polarisation is strongly reflected there (a reststrahlen band), with a peak reflectivity that depends on the assumed damping. The permittivity has off-diagonal entries, which mix the polarisations, so these curves from its diagonal are approximate.

| cm⁻¹ | ε xx (real, imaginary) | ε yy (real, imaginary) | ε zz (real, imaginary) | Reflectivity along x, y, z (%) | Mean absorption (cm⁻¹) |
| --- | --- | --- | --- | --- | --- |
| 20 | 5.75, 0.08 | 5.70, 0.07 | 2.89, 0.01 | 16.9 16.8 6.7 | 2.96 |
| 40 | 6.37, 0.72 | 6.77, 0.58 | 2.93, 0.28 | 18.9 19.9 7.0 | 56.5 |
| 60 | 7.15, 2.50 | 4.64, 0.71 | 2.82, 0.09 | 22.5 13.7 6.5 | 163 |
| 80 | 3.45, 2.53 | 4.94, 0.37 | 2.85, 0.15 | 14.6 14.5 6.6 | 258 |
| 100 | 3.62, 0.79 | 6.39, 1.63 | 2.80, 0.15 | 10.3 19.7 6.4 | 239 |
| 120 | 3.91, 0.62 | 2.32, 3.70 | 2.77, 0.06 | 11.1 18.9 6.2 | 597 |
| 140 | 5.32, 0.46 | -1.21, 4.58 | 2.97, 0.05 | 15.7 36.7 7.0 | 1077 |
| 160 | 3.63, 4.68 | 3.21, 0.32 | 2.83, 0.91 | 22.6 8.2 7.7 | 956 |
| 180 | 7.14, 2.55 | 5.60, 1.68 | 3.13, 0.87 | 22.5 17.7 8.7 | 804 |
| 200 | 3.18, 1.75 | 4.79, 0.70 | 2.89, 0.46 | 11.3 14.2 7.0 | 644 |
| 220 | 0.09, 6.03 | 3.03, 2.41 | 2.51, 1.13 | 33.5 13.5 7.3 | 2505 |
| 240 | 1.08, 0.82 | -0.03, 1.82 | 1.98, 0.35 | 3.3 19.7 3.2 | 1466 |
| 260 | 1.14, 1.05 | 0.30, 3.08 | 1.68, 0.49 | 4.8 22.2 2.4 | 1984 |
| 280 | 2.97, 0.74 | 2.04, 0.56 | 2.21, 0.06 | 7.8 3.9 3.9 | 503 |
| 300 | 2.61, 0.35 | 0.90, 1.07 | 2.36, 0.03 | 5.7 5.6 4.5 | 777 |
| 320 | 3.58, 0.34 | 2.17, 0.17 | 2.47, 0.03 | 9.6 3.7 4.9 | 207 |
| 340 | 6.11, 1.87 | 2.77, 0.17 | 2.59, 0.06 | 19.3 6.3 5.5 | 630 |
| 360 | -1.65, 2.27 | 3.31, 0.19 | 2.51, 0.06 | 42.9 8.5 5.1 | 2361 |
| 380 | 1.06, 0.35 | 4.38, 0.51 | 2.63, 0.03 | 0.7 12.7 5.6 | 473 |
| 400 | 2.03, 0.23 | 6.79, 6.25 | 2.74, 0.04 | 3.2 28.7 6.1 | 2003 |
| 420 | 3.07, 0.55 | -0.10, 1.02 | 2.88, 0.05 | 7.9 19.8 6.7 | 1627 |
| 440 | 0.02, 3.29 | 1.63, 0.37 | 3.07, 0.11 | 25.0 1.9 7.5 | 2679 |
| 460 | 1.06, 0.30 | 2.28, 1.83 | 3.47, 0.20 | 0.5 9.7 9.1 | 1467 |
| 480 | 1.64, 0.12 | 1.39, 0.27 | 4.48, 0.71 | 1.6 1.0 13.2 | 661 |
| 500 | 1.91, 0.13 | 1.90, 0.11 | 2.08, 7.28 | 2.6 2.6 32.2 | 3647 |
| 520 | 2.10, 0.06 | 2.18, 0.08 | 0.23, 0.69 | 3.4 3.7 11.0 | 1186 |
| 540 | 2.28, 0.06 | 2.42, 0.08 | 1.22, 0.19 | 4.2 4.7 0.4 | 297 |
| 560 | 2.47, 0.07 | 2.68, 0.11 | 1.61, 0.09 | 4.9 5.9 1.4 | 216 |
| 580 | 2.71, 0.11 | 3.06, 0.20 | 1.83, 0.06 | 6.0 7.5 2.3 | 279 |
| 600 | 3.10, 0.24 | 3.91, 0.70 | 2.01, 0.07 | 7.7 11.2 3.0 | 671 |
| 620 | 4.03, 1.14 | 2.02, 5.13 | 2.23, 0.20 | 12.3 25.3 4.0 | 4342 |
| 640 | 0.76, 1.81 | 0.57, 0.66 | 1.76, 0.31 | 11.9 4.8 2.3 | 3433 |
| 660 | 1.98, 0.57 | 1.38, 0.20 | 2.01, 0.11 | 3.7 0.8 3.0 | 892 |
| 680 | 1.77, 2.26 | 1.73, 0.10 | 1.98, 0.44 | 11.9 1.9 3.4 | 2666 |
| 700 | 1.01, 0.39 | 1.95, 0.08 | 1.86, 0.08 | 0.9 2.8 2.4 | 725 |
| 720 | 1.47, 0.12 | 2.16, 0.11 | 1.96, 0.03 | 1.0 3.6 2.8 | 299 |
| 740 | 1.68, 0.06 | 2.41, 0.47 | 2.02, 0.02 | 1.7 5.1 3.0 | 558 |
| 760 | 1.81, 0.04 | 1.67, 0.33 | 2.05, 0.01 | 2.2 2.0 3.2 | 459 |
| 780 | 1.90, 0.03 | 1.90, 0.08 | 2.08, 0.01 | 2.5 2.6 3.3 | 133 |
| 800 | 1.97, 0.02 | 2.02, 0.04 | 2.10, 0.01 | 2.8 3.0 3.4 | 75.7 |
| 820 | 2.02, 0.02 | 2.09, 0.02 | 2.12, 0.01 | 3.0 3.3 3.4 | 53.5 |
| 840 | 2.06, 0.01 | 2.14, 0.02 | 2.13, 0.00 | 3.2 3.5 3.5 | 41.5 |
| 860 | 2.09, 0.01 | 2.18, 0.01 | 2.14, 0.00 | 3.3 3.7 3.6 | 33.9 |
| 880 | 2.12, 0.01 | 2.21, 0.01 | 2.16, 0.00 | 3.4 3.8 3.6 | 28.6 |
| 900 | 2.14, 0.01 | 2.24, 0.01 | 2.16, 0.00 | 3.5 3.9 3.6 | 24.7 |
| 920 | 2.16, 0.01 | 2.26, 0.01 | 2.17, 0.00 | 3.6 4.0 3.7 | 21.7 |
| 940 | 2.18, 0.01 | 2.28, 0.01 | 2.18, 0.00 | 3.7 4.1 3.7 | 19.2 |
| 960 | 2.20, 0.01 | 2.30, 0.01 | 2.19, 0.00 | 3.8 4.2 3.7 | 17.3 |
| 980 | 2.22, 0.00 | 2.31, 0.00 | 2.19, 0.00 | 3.9 4.3 3.8 | 15.7 |
| 1000 | 2.23, 0.00 | 2.33, 0.00 | 2.20, 0.00 | 3.9 4.3 3.8 | 14.3 |
| 1020 | 2.24, 0.00 | 2.34, 0.00 | 2.20, 0.00 | 4.0 4.4 3.8 | 13.1 |
| 1040 | 2.25, 0.00 | 2.35, 0.00 | 2.21, 0.00 | 4.0 4.4 3.8 | 12.1 |
| 1060 | 2.26, 0.00 | 2.36, 0.00 | 2.21, 0.00 | 4.1 4.5 3.8 | 11.2 |
| 1080 | 2.27, 0.00 | 2.37, 0.00 | 2.22, 0.00 | 4.1 4.5 3.9 | 10.4 |
| 1100 | 2.28, 0.00 | 2.38, 0.00 | 2.22, 0.00 | 4.1 4.5 3.9 | 9.74 |
| 1120 | 2.29, 0.00 | 2.39, 0.00 | 2.22, 0.00 | 4.2 4.6 3.9 | 9.13 |
| 1140 | 2.29, 0.00 | 2.39, 0.00 | 2.23, 0.00 | 4.2 4.6 3.9 | 8.58 |
| 1160 | 2.30, 0.00 | 2.40, 0.00 | 2.23, 0.00 | 4.2 4.6 3.9 | 8.08 |
| 1180 | 2.31, 0.00 | 2.41, 0.00 | 2.23, 0.00 | 4.2 4.7 3.9 | 7.63 |
| 1200 | 2.31, 0.00 | 2.41, 0.00 | 2.23, 0.00 | 4.3 4.7 3.9 | 7.23 |
| 1220 | 2.32, 0.00 | 2.42, 0.00 | 2.24, 0.00 | 4.3 4.7 3.9 | 6.86 |
| 1240 | 2.32, 0.00 | 2.42, 0.00 | 2.24, 0.00 | 4.3 4.7 3.9 | 6.52 |
| 1260 | 2.33, 0.00 | 2.43, 0.00 | 2.24, 0.00 | 4.3 4.8 4.0 | 6.21 |
| 1280 | 2.33, 0.00 | 2.43, 0.00 | 2.24, 0.00 | 4.4 4.8 4.0 | 5.92 |
| 1300 | 2.34, 0.00 | 2.44, 0.00 | 2.24, 0.00 | 4.4 4.8 4.0 | 5.66 |
| 1320 | 2.34, 0.00 | 2.44, 0.00 | 2.25, 0.00 | 4.4 4.8 4.0 | 5.42 |
| 1340 | 2.35, 0.00 | 2.45, 0.00 | 2.25, 0.00 | 4.4 4.8 4.0 | 5.20 |
| 1360 | 2.35, 0.00 | 2.45, 0.00 | 2.25, 0.00 | 4.4 4.9 4.0 | 5.00 |
| 1380 | 2.35, 0.00 | 2.45, 0.00 | 2.25, 0.00 | 4.4 4.9 4.0 | 4.81 |
| 1400 | 2.36, 0.00 | 2.46, 0.00 | 2.25, 0.00 | 4.5 4.9 4.0 | 4.64 |
| 1420 | 2.36, 0.00 | 2.46, 0.00 | 2.25, 0.00 | 4.5 4.9 4.0 | 4.49 |
| 1440 | 2.36, 0.00 | 2.46, 0.00 | 2.25, 0.00 | 4.5 4.9 4.0 | 4.36 |
| 1460 | 2.37, 0.00 | 2.47, 0.00 | 2.25, 0.00 | 4.5 4.9 4.0 | 4.25 |
| 1480 | 2.37, 0.00 | 2.47, 0.00 | 2.26, 0.00 | 4.5 4.9 4.0 | 4.18 |
| 1500 | 2.37, 0.00 | 2.47, 0.00 | 2.26, 0.00 | 4.5 4.9 4.0 | 4.17 |
| 1520 | 2.37, 0.00 | 2.47, 0.00 | 2.26, 0.00 | 4.5 5.0 4.0 | 4.25 |
| 1540 | 2.38, 0.00 | 2.48, 0.00 | 2.26, 0.00 | 4.5 5.0 4.0 | 4.56 |
| 1560 | 2.38, 0.00 | 2.48, 0.00 | 2.26, 0.00 | 4.6 5.0 4.0 | 5.49 |
| 1580 | 2.38, 0.00 | 2.48, 0.00 | 2.26, 0.00 | 4.6 5.0 4.0 | 8.71 |
| 1600 | 2.38, 0.00 | 2.48, 0.00 | 2.26, 0.00 | 4.6 5.0 4.1 | 17.8 |
| 1620 | 2.38, 0.00 | 2.48, 0.00 | 2.26, 0.00 | 4.6 5.0 4.1 | 11.8 |
| 1640 | 2.38, 0.00 | 2.48, 0.00 | 2.26, 0.00 | 4.6 5.0 4.1 | 6.08 |
| 1660 | 2.39, 0.00 | 2.49, 0.00 | 2.26, 0.00 | 4.6 5.0 4.1 | 4.35 |
| 1680 | 2.39, 0.00 | 2.49, 0.00 | 2.26, 0.00 | 4.6 5.0 4.1 | 3.64 |
| 1700 | 2.39, 0.00 | 2.49, 0.00 | 2.27, 0.00 | 4.6 5.0 4.1 | 3.26 |
| 1720 | 2.39, 0.00 | 2.49, 0.00 | 2.27, 0.00 | 4.6 5.0 4.1 | 3.03 |
| 1740 | 2.39, 0.00 | 2.49, 0.00 | 2.27, 0.00 | 4.6 5.0 4.1 | 2.85 |
| 1760 | 2.40, 0.00 | 2.50, 0.00 | 2.27, 0.00 | 4.6 5.0 4.1 | 2.72 |
| 1780 | 2.40, 0.00 | 2.50, 0.00 | 2.27, 0.00 | 4.6 5.1 4.1 | 2.61 |
| 1800 | 2.40, 0.00 | 2.50, 0.00 | 2.27, 0.00 | 4.6 5.1 4.1 | 2.51 |
| 1820 | 2.40, 0.00 | 2.50, 0.00 | 2.27, 0.00 | 4.6 5.1 4.1 | 2.43 |
| 1840 | 2.40, 0.00 | 2.50, 0.00 | 2.27, 0.00 | 4.6 5.1 4.1 | 2.35 |
| 1860 | 2.40, 0.00 | 2.50, 0.00 | 2.27, 0.00 | 4.6 5.1 4.1 | 2.28 |

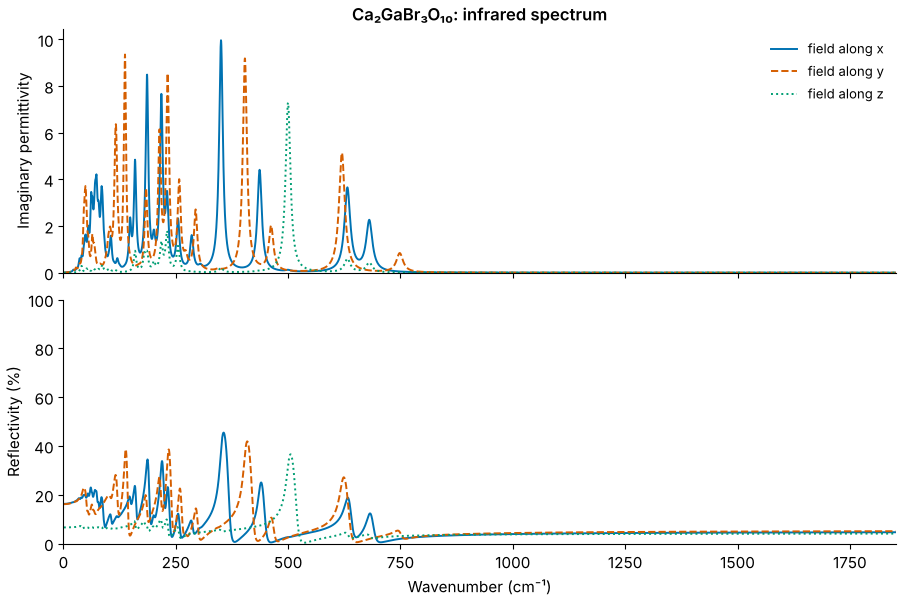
The imaginary permittivity (top) and the reflectivity at normal incidence (bottom) of polymorph S15 of Ca2GaBr3O10, for light polarised along each Cartesian axis. Each line has an assumed width of 3 cm⁻¹ plus 2% of its frequency.

Without damping, the widest bands of negative permittivity are 351–370 cm⁻¹ along x; 404–422 cm⁻¹ along y; 500–520 cm⁻¹ along z.

## Error bars

The whole strength is 2608 ± 3 km/mol per formula unit. Worked out again, it changes by 2.0 with the field's response from the other k-mesh.

The error bars are numerical, and rounded up. They leave out the functional's own error, which is usually the larger, and all effects of temperature.

## Limits

Widths are assumed. Overtones, combinations, free carriers and the shifts that a powder's grains cause are left out.
